# Thermal conductivity of the lattice: Sm4Au3Br11, polymorph S6

The nominal charges in Sm4Au3Br11 are Sm +2, Au +1 and Br -1.

The phonons here are calculated in the learned interatomic potential that was used for the structure search.

Phonons carry heat in two ways. Each mode travels as a particle until it is scattered, which gives κ = Σ c·v·v·τ/V from its heat capacity c, group velocity v and lifetime τ. Where branches lie closer together than their widths, heat also passes between them like a wave. That second part, the coherence, comes from the terms of the Green–Kubo formula that join two different branches at one wave vector, each weighted by a Lorentzian of their difference in frequency with the sum of their widths. It is negligible in simple crystals, but its share grows with temperature, and it can dominate in large or soft cells. Both need the modes' widths, and so the cubic part of the energy.

## Polymorph S6

The structure (36 atoms in the primitive cell) is at rest in the potential, and its harmonic constants come from a supercell of 1440 atoms.

### How anharmonic it is

Six supercells were drawn at each temperature from the harmonic phonons' own distribution of displacements, with zero-point motion and without modes under 0.3 THz. The measure is the rms of the force that the harmonic constants miss, over the rms of the whole force. The test's supercell is smaller than the phonons', and has harmonic constants of its own. Perturbation theory is taken here to be rough where that passes 0.4.

| T (K) | All atoms | Br | Sm | Au |
| --- | --- | --- | --- | --- |
| 100 | 0.175 | 0.160 | 0.170 | 0.208 |
| 300 | 0.291 | 0.271 | 0.279 | 0.341 |
| 600 | 0.401 | 0.374 | 0.391 | 0.456 |

### Third-order force constants

Each atom of the primitive cell was moved by ±0.03 Å along each axis, together with each atom within 6.93 Å of it, in a supercell of 144 atoms. That took 64,296 supercells. From the force F on a third atom, Φ = −[F(+,+) − F(+,−) − F(−,+) + F(−,−)]/(4h²), where h is the step. The constants were kept for the 45,462 ordered sets of three atoms, the first in the primitive cell, that all lie within that range of one another. They should not depend on the order of the three, and averaging over the orders changed them by 1.05%. They should also sum to zero over any one atom, since moving the whole crystal costs nothing. The cut-off breaks that rule slightly, and restoring it changed them by 1.26%.

### Widths

A mode decays into two others, or merges with one, at a rate given by the golden rule, and its width is that rate over 2π. The sum runs over a mesh of 147 wave vectors, of which 74 are distinct, with tetrahedra for the conservation of energy. Natural isotopes add a width that doesn't depend on temperature. Widths here are full widths in THz, and a lifetime is τ = 1/(2π × width). These are the optical modes at Γ. The rule fails for a mode that is wider than its frequency, and overstates the isotopes' width in a flat branch. No separate long-range electric term is added to the phonons, so the splitting of longitudinal from transverse optical modes is missing at Γ and rough near it.

| Mode | THz | Width at 100 K | 300 K | 600 K | From isotopes | Lifetime at 300 K (ps) |
| --- | --- | --- | --- | --- | --- | --- |
| 4 | 0.65 | 0.0063 | 0.0209 | 0.0423 | 0.0000 | 7.60 |
| 5 | 0.68 | 0.0041 | 0.0135 | 0.0274 | 0.0000 | 11.7 |
| 6 | 0.91 | 0.0065 | 0.0227 | 0.0461 | 0.0000 | 7.00 |
| 7 | 0.93 | 0.0087 | 0.0290 | 0.0586 | 0.0000 | 5.49 |
| 8 | 0.99 | 0.0100 | 0.0331 | 0.0670 | 0.0000 | 4.80 |
| 9 | 1.03 | 0.0251 | 0.0806 | 0.1624 | 0.0000 | 1.97 |
| 10 | 1.19 | 0.0194 | 0.0634 | 0.1279 | 0.0001 | 2.51 |
| 11 | 1.26 | 0.0131 | 0.0442 | 0.0895 | 0.0001 | 3.59 |
| 12 | 1.33 | 0.0144 | 0.0475 | 0.0958 | 0.0001 | 3.35 |
| 13 | 1.40 | 0.0148 | 0.0490 | 0.0989 | 0.0001 | 3.24 |
| 14 | 1.49 | 0.0163 | 0.0545 | 0.1101 | 0.0001 | 2.92 |
| 15 | 1.50 | 0.0120 | 0.0408 | 0.0825 | 0.0006 | 3.85 |
| 16 | 1.50 | 0.0073 | 0.0253 | 0.0513 | 0.0005 | 6.17 |
| 17 | 1.52 | 0.0159 | 0.0539 | 0.1091 | 0.0002 | 2.94 |
| 18 | 1.55 | 0.0171 | 0.0578 | 0.1170 | 0.0003 | 2.74 |
| 19 | 1.61 | 0.0124 | 0.0414 | 0.0836 | 0.0004 | 3.81 |
| 20 | 1.72 | 0.0242 | 0.0787 | 0.1587 | 0.0004 | 2.01 |
| 21 | 1.83 | 0.0243 | 0.0803 | 0.1622 | 0.0001 | 1.98 |
| 22 | 1.84 | 0.0161 | 0.0535 | 0.1081 | 0.0002 | 2.96 |
| 23 | 1.91 | 0.0266 | 0.0869 | 0.1753 | 0.0003 | 1.83 |
| 24 | 1.91 | 0.0203 | 0.0659 | 0.1329 | 0.0005 | 2.40 |
| 25 | 1.93 | 0.0235 | 0.0764 | 0.1541 | 0.0003 | 2.08 |
| 26 | 1.98 | 0.0194 | 0.0638 | 0.1287 | 0.0004 | 2.48 |
| 27 | 1.98 | 0.0174 | 0.0565 | 0.1140 | 0.0007 | 2.78 |
| 28 | 2.08 | 0.0582 | 0.1815 | 0.3644 | 0.0001 | 0.877 |
| 29 | 2.20 | 0.0277 | 0.0920 | 0.1858 | 0.0007 | 1.72 |
| 30 | 2.25 | 0.0336 | 0.1159 | 0.2350 | 0.0008 | 1.36 |
| 31 | 2.28 | 0.0258 | 0.0844 | 0.1702 | 0.0013 | 1.86 |
| 32 | 2.33 | 0.0299 | 0.1008 | 0.2039 | 0.0011 | 1.56 |
| 33 | 2.35 | 0.0288 | 0.0961 | 0.1944 | 0.0006 | 1.65 |
| 34 | 2.40 | 0.0258 | 0.0865 | 0.1749 | 0.0013 | 1.81 |
| 35 | 2.45 | 0.0235 | 0.0772 | 0.1560 | 0.0014 | 2.02 |
| 36 | 2.48 | 0.0324 | 0.1037 | 0.2089 | 0.0012 | 1.52 |
| 37 | 2.51 | 0.0254 | 0.0829 | 0.1671 | 0.0013 | 1.89 |
| 38 | 2.59 | 0.0219 | 0.0703 | 0.1416 | 0.0010 | 2.23 |
| 39 | 2.61 | 0.0288 | 0.0926 | 0.1866 | 0.0009 | 1.70 |
| 40 | 2.65 | 0.0365 | 0.1178 | 0.2374 | 0.0005 | 1.34 |
| 41 | 2.69 | 0.0261 | 0.0866 | 0.1750 | 0.0011 | 1.82 |
| 42 | 2.72 | 0.0356 | 0.1155 | 0.2328 | 0.0007 | 1.37 |
| 43 | 2.72 | 0.0278 | 0.0883 | 0.1778 | 0.0007 | 1.79 |
| 44 | 2.83 | 0.0394 | 0.1235 | 0.2482 | 0.0007 | 1.28 |
| 45 | 2.84 | 0.0197 | 0.0632 | 0.1273 | 0.0009 | 2.48 |
| 46 | 2.88 | 0.0214 | 0.0677 | 0.1362 | 0.0012 | 2.31 |
| 47 | 2.91 | 0.0282 | 0.0887 | 0.1784 | 0.0009 | 1.78 |
| 48 | 3.00 | 0.0326 | 0.1020 | 0.2049 | 0.0008 | 1.55 |
| 49 | 3.02 | 0.0366 | 0.1123 | 0.2252 | 0.0008 | 1.41 |
| 50 | 3.04 | 0.0268 | 0.0865 | 0.1744 | 0.0027 | 1.78 |
| 51 | 3.15 | 0.0433 | 0.1334 | 0.2676 | 0.0006 | 1.19 |
| 52 | 3.17 | 0.0319 | 0.0991 | 0.1989 | 0.0014 | 1.58 |
| 53 | 3.20 | 0.0363 | 0.1114 | 0.2234 | 0.0009 | 1.42 |
| 54 | 3.21 | 0.0373 | 0.1140 | 0.2285 | 0.0010 | 1.38 |
| 55 | 3.23 | 0.0328 | 0.1029 | 0.2067 | 0.0008 | 1.54 |
| 56 | 3.30 | 0.0436 | 0.1322 | 0.2648 | 0.0014 | 1.19 |
| 57 | 3.33 | 0.0377 | 0.1165 | 0.2338 | 0.0013 | 1.35 |
| 58 | 3.34 | 0.0304 | 0.0931 | 0.1867 | 0.0017 | 1.68 |
| 59 | 3.37 | 0.0371 | 0.1114 | 0.2230 | 0.0013 | 1.41 |
| 60 | 3.44 | 0.0298 | 0.0892 | 0.1783 | 0.0011 | 1.76 |
| 61 | 3.47 | 0.0327 | 0.0996 | 0.1995 | 0.0007 | 1.59 |
| 62 | 3.48 | 0.0277 | 0.0843 | 0.1689 | 0.0010 | 1.87 |
| 63 | 3.51 | 0.0345 | 0.1032 | 0.2064 | 0.0005 | 1.53 |
| 64 | 3.54 | 0.0330 | 0.0981 | 0.1961 | 0.0018 | 1.59 |
| 65 | 3.56 | 0.0324 | 0.0964 | 0.1927 | 0.0021 | 1.62 |
| 66 | 3.58 | 0.0402 | 0.1191 | 0.2380 | 0.0017 | 1.32 |
| 67 | 3.62 | 0.0286 | 0.0848 | 0.1696 | 0.0010 | 1.85 |
| 68 | 3.68 | 0.0208 | 0.0620 | 0.1240 | 0.0016 | 2.50 |
| 69 | 3.75 | 0.0417 | 0.1248 | 0.2497 | 0.0009 | 1.27 |
| 70 | 3.75 | 0.0358 | 0.1062 | 0.2122 | 0.0011 | 1.48 |
| 71 | 3.78 | 0.0361 | 0.1061 | 0.2119 | 0.0023 | 1.47 |
| 72 | 3.83 | 0.0316 | 0.0931 | 0.1860 | 0.0028 | 1.66 |
| 73 | 3.84 | 0.0275 | 0.0813 | 0.1625 | 0.0026 | 1.90 |
| 74 | 3.88 | 0.0353 | 0.1035 | 0.2067 | 0.0045 | 1.47 |
| 75 | 3.89 | 0.0322 | 0.0945 | 0.1886 | 0.0026 | 1.64 |
| 76 | 3.91 | 0.0384 | 0.1131 | 0.2258 | 0.0023 | 1.38 |
| 77 | 3.94 | 0.0887 | 0.2554 | 0.5089 | 0.0006 | 0.622 |
| 78 | 3.96 | 0.0263 | 0.0775 | 0.1548 | 0.0016 | 2.01 |
| 79 | 3.97 | 0.0354 | 0.1035 | 0.2065 | 0.0030 | 1.49 |
| 80 | 4.01 | 0.0446 | 0.1287 | 0.2565 | 0.0025 | 1.21 |
| 81 | 4.03 | 0.0335 | 0.0993 | 0.1984 | 0.0009 | 1.59 |
| 82 | 4.09 | 0.0292 | 0.0856 | 0.1708 | 0.0003 | 1.85 |
| 83 | 4.17 | 0.0342 | 0.0992 | 0.1978 | 0.0022 | 1.57 |
| 84 | 4.24 | 0.0597 | 0.1711 | 0.3406 | 0.0018 | 0.921 |
| 85 | 4.25 | 0.0344 | 0.0997 | 0.1987 | 0.0028 | 1.55 |
| 86 | 4.27 | 0.0325 | 0.0936 | 0.1864 | 0.0038 | 1.63 |
| 87 | 4.30 | 0.0310 | 0.0889 | 0.1770 | 0.0024 | 1.74 |
| 88 | 4.31 | 0.0423 | 0.1211 | 0.2411 | 0.0022 | 1.29 |
| 89 | 4.42 | 0.0870 | 0.2505 | 0.4990 | 0.0007 | 0.634 |
| 90 | 4.43 | 0.0538 | 0.1523 | 0.3029 | 0.0015 | 1.03 |
| 91 | 4.50 | 0.0619 | 0.1744 | 0.3465 | 0.0016 | 0.905 |
| 92 | 4.58 | 0.0591 | 0.1662 | 0.3303 | 0.0021 | 0.945 |
| 93 | 4.62 | 0.0599 | 0.1688 | 0.3356 | 0.0026 | 0.928 |
| 94 | 4.73 | 0.0819 | 0.2271 | 0.4508 | 0.0058 | 0.683 |
| 95 | 4.76 | 0.0681 | 0.1897 | 0.3765 | 0.0115 | 0.791 |
| 96 | 4.84 | 0.0601 | 0.1679 | 0.3335 | 0.0035 | 0.929 |
| 97 | 4.87 | 0.0562 | 0.1572 | 0.3121 | 0.0081 | 0.963 |
| 98 | 4.88 | 0.0814 | 0.2257 | 0.4478 | 0.0039 | 0.693 |
| 99 | 5.00 | 0.0654 | 0.1802 | 0.3572 | 0.0059 | 0.856 |
| 100 | 5.06 | 0.0907 | 0.2487 | 0.4929 | 0.0055 | 0.626 |
| 101 | 5.12 | 0.0541 | 0.1484 | 0.2942 | 0.0090 | 1.01 |
| 102 | 5.26 | 0.0400 | 0.1100 | 0.2180 | 0.0072 | 1.36 |
| 103 | 5.26 | 0.0381 | 0.1048 | 0.2079 | 0.0067 | 1.43 |
| 104 | 5.32 | 0.0463 | 0.1260 | 0.2496 | 0.0047 | 1.22 |
| 105 | 5.38 | 0.0624 | 0.1727 | 0.3425 | 0.0049 | 0.896 |
| 106 | 5.38 | 0.0599 | 0.1629 | 0.3226 | 0.0055 | 0.945 |
| 107 | 5.43 | 0.0695 | 0.1903 | 0.3770 | 0.0028 | 0.824 |
| 108 | 5.97 | 0.0696 | 0.1885 | 0.3729 | 0.0298 | 0.729 |

Over the whole mesh at 300 K, with the branches numbered by frequency and the means weighted by heat capacity:

| Branch | Mean THz | Heat capacity (kJ/(m³ K)) | Mean speed (km/s) | Mean width (THz) | Particle conductivity (mW/(m K)) |
| --- | --- | --- | --- | --- | --- |
| 1 | 0.53 | 13.2 | 0.973 | 0.0121 | 104.7 |
| 2 | 0.63 | 13.2 | 0.980 | 0.0163 | 89.8 |
| 3 | 0.74 | 13.2 | 0.728 | 0.0201 | 50.8 |
| 4 | 0.82 | 13.3 | 0.714 | 0.0256 | 21.2 |
| 5 | 0.90 | 13.3 | 0.737 | 0.0285 | 20.7 |
| 6 | 0.99 | 13.3 | 0.536 | 0.0351 | 9.1 |
| 7 | 1.06 | 13.3 | 0.463 | 0.0391 | 4.9 |
| 8 | 1.12 | 13.3 | 0.453 | 0.0452 | 4.3 |
| 9 | 1.19 | 13.3 | 0.502 | 0.0439 | 6.0 |
| 10 | 1.26 | 13.3 | 0.472 | 0.0431 | 5.2 |
| 11 | 1.31 | 13.3 | 0.423 | 0.0447 | 3.9 |
| 12 | 1.37 | 13.2 | 0.456 | 0.0438 | 4.6 |
| 13 | 1.41 | 13.2 | 0.538 | 0.0444 | 6.2 |
| 14 | 1.46 | 13.2 | 0.427 | 0.0519 | 3.1 |
| 15 | 1.51 | 13.2 | 0.436 | 0.0499 | 3.5 |
| 16 | 1.55 | 13.2 | 0.447 | 0.0499 | 3.4 |
| 17 | 1.59 | 13.2 | 0.432 | 0.0508 | 3.6 |
| 18 | 1.63 | 13.2 | 0.370 | 0.0548 | 2.3 |
| 19 | 1.68 | 13.2 | 0.347 | 0.0550 | 1.8 |
| 20 | 1.72 | 13.2 | 0.406 | 0.0604 | 2.5 |
| 21 | 1.78 | 13.2 | 0.386 | 0.0617 | 2.7 |
| 22 | 1.83 | 13.2 | 0.451 | 0.0670 | 3.1 |
| 23 | 1.89 | 13.2 | 0.401 | 0.0696 | 2.4 |
| 24 | 1.94 | 13.2 | 0.306 | 0.0717 | 1.3 |
| 25 | 1.98 | 13.2 | 0.276 | 0.0805 | 0.9 |
| 26 | 2.03 | 13.2 | 0.311 | 0.0894 | 1.1 |
| 27 | 2.09 | 13.2 | 0.349 | 0.1020 | 1.1 |
| 28 | 2.15 | 13.2 | 0.343 | 0.1107 | 0.9 |
| 29 | 2.20 | 13.2 | 0.320 | 0.0919 | 1.0 |
| 30 | 2.24 | 13.2 | 0.305 | 0.0948 | 0.9 |
| 31 | 2.27 | 13.2 | 0.251 | 0.0981 | 0.6 |
| 32 | 2.32 | 13.1 | 0.292 | 0.0927 | 0.8 |
| 33 | 2.37 | 13.1 | 0.242 | 0.0874 | 0.6 |
| 34 | 2.40 | 13.1 | 0.208 | 0.0892 | 0.4 |
| 35 | 2.42 | 13.1 | 0.216 | 0.0917 | 0.5 |
| 36 | 2.45 | 13.1 | 0.239 | 0.0879 | 0.7 |
| 37 | 2.48 | 13.1 | 0.275 | 0.0851 | 0.9 |
| 38 | 2.52 | 13.1 | 0.338 | 0.0878 | 1.2 |
| 39 | 2.55 | 13.1 | 0.322 | 0.0952 | 0.9 |
| 40 | 2.59 | 13.1 | 0.337 | 0.0914 | 1.1 |
| 41 | 2.63 | 13.1 | 0.317 | 0.0956 | 0.9 |
| 42 | 2.66 | 13.1 | 0.316 | 0.0915 | 1.1 |
| 43 | 2.70 | 13.1 | 0.314 | 0.1076 | 0.8 |
| 44 | 2.75 | 13.1 | 0.385 | 0.0986 | 1.6 |
| 45 | 2.79 | 13.1 | 0.302 | 0.0997 | 1.0 |
| 46 | 2.83 | 13.1 | 0.280 | 0.0966 | 0.7 |
| 47 | 2.87 | 13.1 | 0.310 | 0.1009 | 0.8 |
| 48 | 2.91 | 13.1 | 0.323 | 0.0965 | 0.9 |
| 49 | 2.95 | 13.1 | 0.320 | 0.1225 | 0.7 |
| 50 | 2.99 | 13.0 | 0.322 | 0.1164 | 0.8 |
| 51 | 3.04 | 13.0 | 0.349 | 0.1137 | 1.0 |
| 52 | 3.09 | 13.0 | 0.261 | 0.1154 | 0.5 |
| 53 | 3.17 | 13.0 | 0.204 | 0.1104 | 0.3 |
| 54 | 3.22 | 13.0 | 0.235 | 0.1011 | 0.5 |
| 55 | 3.27 | 13.0 | 0.237 | 0.0991 | 0.5 |
| 56 | 3.30 | 13.0 | 0.224 | 0.0981 | 0.4 |
| 57 | 3.34 | 13.0 | 0.215 | 0.0943 | 0.4 |
| 58 | 3.36 | 13.0 | 0.206 | 0.0967 | 0.4 |
| 59 | 3.39 | 13.0 | 0.207 | 0.0995 | 0.4 |
| 60 | 3.43 | 13.0 | 0.233 | 0.0958 | 0.5 |
| 61 | 3.46 | 13.0 | 0.239 | 0.1017 | 0.5 |
| 62 | 3.49 | 13.0 | 0.207 | 0.0952 | 0.4 |
| 63 | 3.53 | 13.0 | 0.182 | 0.0970 | 0.3 |
| 64 | 3.56 | 12.9 | 0.198 | 0.0965 | 0.4 |
| 65 | 3.58 | 12.9 | 0.194 | 0.0954 | 0.3 |
| 66 | 3.61 | 12.9 | 0.171 | 0.0978 | 0.3 |
| 67 | 3.65 | 12.9 | 0.225 | 0.0896 | 0.5 |
| 68 | 3.69 | 12.9 | 0.238 | 0.0924 | 0.5 |
| 69 | 3.73 | 12.9 | 0.230 | 0.0992 | 0.4 |
| 70 | 3.77 | 12.9 | 0.194 | 0.1059 | 0.3 |
| 71 | 3.80 | 12.9 | 0.216 | 0.1063 | 0.4 |
| 72 | 3.83 | 12.9 | 0.168 | 0.1006 | 0.2 |
| 73 | 3.85 | 12.9 | 0.149 | 0.0971 | 0.2 |
| 74 | 3.87 | 12.9 | 0.138 | 0.1000 | 0.2 |
| 75 | 3.89 | 12.9 | 0.130 | 0.1033 | 0.1 |
| 76 | 3.91 | 12.9 | 0.178 | 0.1121 | 0.3 |
| 77 | 3.94 | 12.9 | 0.173 | 0.1208 | 0.2 |
| 78 | 3.97 | 12.9 | 0.209 | 0.1164 | 0.3 |
| 79 | 4.00 | 12.9 | 0.215 | 0.1151 | 0.3 |
| 80 | 4.03 | 12.8 | 0.191 | 0.1222 | 0.3 |
| 81 | 4.07 | 12.8 | 0.162 | 0.1231 | 0.2 |
| 82 | 4.12 | 12.8 | 0.219 | 0.1287 | 0.3 |
| 83 | 4.18 | 12.8 | 0.191 | 0.1302 | 0.2 |
| 84 | 4.23 | 12.8 | 0.184 | 0.1324 | 0.2 |
| 85 | 4.26 | 12.8 | 0.208 | 0.1227 | 0.3 |
| 86 | 4.30 | 12.8 | 0.287 | 0.1300 | 0.6 |
| 87 | 4.35 | 12.8 | 0.285 | 0.1416 | 0.5 |
| 88 | 4.39 | 12.8 | 0.331 | 0.1285 | 0.7 |
| 89 | 4.43 | 12.8 | 0.292 | 0.1512 | 0.6 |
| 90 | 4.49 | 12.7 | 0.383 | 0.1534 | 1.0 |
| 91 | 4.57 | 12.7 | 0.346 | 0.1536 | 0.8 |
| 92 | 4.61 | 12.7 | 0.309 | 0.1520 | 0.6 |
| 93 | 4.65 | 12.7 | 0.311 | 0.1650 | 0.6 |
| 94 | 4.71 | 12.7 | 0.230 | 0.1931 | 0.2 |
| 95 | 4.75 | 12.7 | 0.139 | 0.2078 | 0.1 |
| 96 | 4.80 | 12.7 | 0.201 | 0.1935 | 0.2 |
| 97 | 4.85 | 12.7 | 0.182 | 0.2042 | 0.1 |
| 98 | 4.89 | 12.6 | 0.143 | 0.2276 | 0.1 |
| 99 | 4.97 | 12.6 | 0.104 | 0.1902 | 0.0 |
| 100 | 5.02 | 12.6 | 0.156 | 0.2201 | 0.1 |
| 101 | 5.07 | 12.6 | 0.231 | 0.1710 | 0.3 |
| 102 | 5.14 | 12.6 | 0.359 | 0.1508 | 0.7 |
| 103 | 5.18 | 12.6 | 0.374 | 0.1503 | 0.7 |
| 104 | 5.26 | 12.5 | 0.390 | 0.1553 | 0.9 |
| 105 | 5.31 | 12.5 | 0.422 | 0.1595 | 0.9 |
| 106 | 5.39 | 12.5 | 0.459 | 0.1703 | 1.1 |
| 107 | 5.50 | 12.5 | 0.367 | 0.1923 | 0.7 |
| 108 | 5.97 | 12.3 | 0.047 | 0.2073 | 0.0 |

The heat capacity comes to 1.40 MJ/(m³ K), and the last column to 0.408 W/(m K). The mean mode moves at 0.31 km/s and has a width of 0.10 THz, against a mean spacing between branches of 5.99/108 = 0.055 THz. Weighted by the particle conductivity, the median speed is 1.14 km/s, the median lifetime 12 ps and the median mean free path 15 nm.

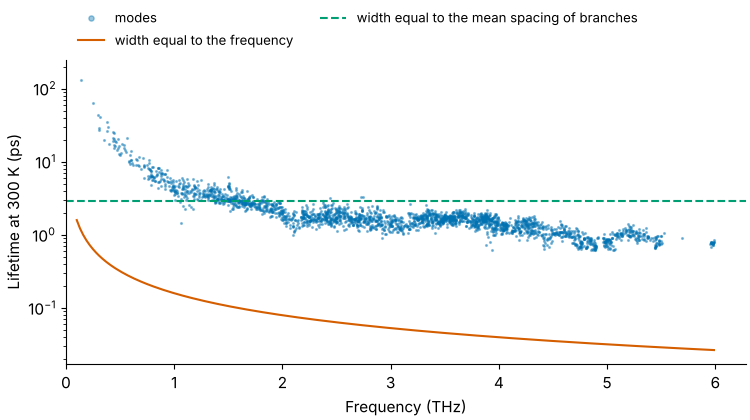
The lifetimes at 300 K of 2,500 modes of S6, picked at random from the mesh's distinct wave vectors. Modes below the dashed line overlap their neighbours, as do some above it where branches crowd. Below the solid line a mode would hardly oscillate, and none of those drawn lies there.

### The conductivity

Conductivities are in W/(m K). x, y and z are the Cartesian axes in which the conventional cell's unit vectors are a = (1.000, −0.003, 0.003), b = (−0.164, 0.986, −0.009), c = (−0.132, −0.174, 0.976).

| T (K) | xx | yy | zz | yz | xz | xy | Mean as particles | Mean between branches | Mean in total | Width ÷ frequency, capped at 100%, mean by heat capacity |
| --- | --- | --- | --- | --- | --- | --- | --- | --- | --- | --- |
| 50 | 2.561 | 4.439 | 2.567 | −0.188 | −0.461 | −0.576 | 3.122 | 0.067 | 3.189 | 0.5% |
| 100 | 1.112 | 2.003 | 1.196 | −0.071 | −0.217 | −0.267 | 1.298 | 0.139 | 1.437 | 1.1% |
| 150 | 0.753 | 1.394 | 0.862 | −0.046 | −0.157 | −0.186 | 0.833 | 0.170 | 1.003 | 1.6% |
| 200 | 0.589 | 1.111 | 0.710 | −0.035 | −0.129 | −0.148 | 0.617 | 0.186 | 0.803 | 2.2% |
| 300 | 0.434 | 0.833 | 0.563 | −0.026 | −0.102 | −0.109 | 0.408 | 0.203 | 0.610 | 3.3% |
| 400 | 0.360 | 0.695 | 0.491 | −0.023 | −0.088 | −0.089 | 0.305 | 0.210 | 0.515 | 4.4% |
| 500 | 0.317 | 0.610 | 0.448 | −0.021 | −0.080 | −0.076 | 0.244 | 0.215 | 0.458 | 5.5% |
| 600 | 0.289 | 0.553 | 0.418 | −0.019 | −0.074 | −0.067 | 0.203 | 0.217 | 0.420 | 6.6% |
| 750 | 0.262 | 0.494 | 0.387 | −0.018 | −0.068 | −0.058 | 0.162 | 0.219 | 0.381 | 8.3% |
| 900 | 0.246 | 0.453 | 0.365 | −0.017 | −0.063 | −0.051 | 0.135 | 0.219 | 0.355 | 10.0% |

At 300 K the principal values are 0.353, 0.616 and 0.861, and the terms between branches give 33% of the mean. From 300 to 600 K the mean goes as T to the power −0.54, where particles with a classical heat capacity would give −1. The value at 50 K hangs on few modes, and is the least sure.

With the heat capacity C, the mean conductivity gives the diffusivity κ/C, which sets how fast a change of temperature spreads, and the effusivity √(κC), which sets how much heat a surface takes up.

| T (K) | κ (W/(m K)) | C (MJ/(m³ K)) | Diffusivity (mm²/s) | Effusivity (W √s/(m² K)) |
| --- | --- | --- | --- | --- |
| 100 | 1.44 | 1.17 | 1.23 | 1300 |
| 300 | 0.610 | 1.40 | 0.435 | 920 |
| 600 | 0.420 | 1.43 | 0.294 | 770 |

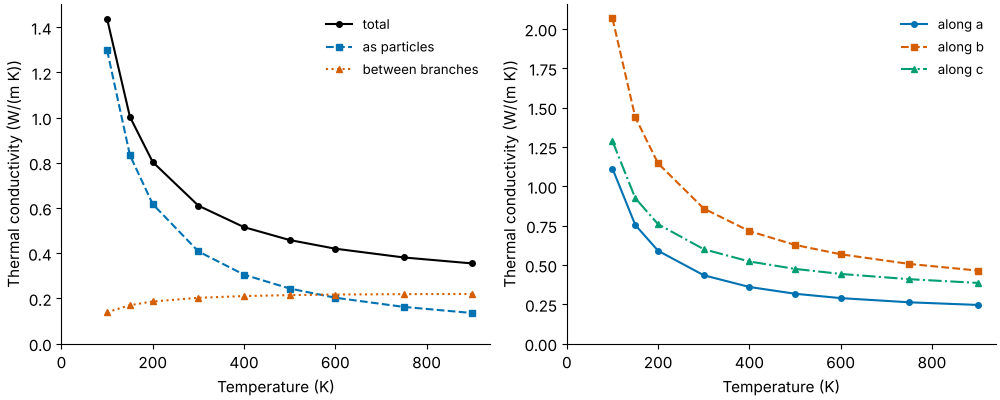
The lattice's thermal conductivity of S6, from the first run (on a mesh, with Lorentzian lines), as the mean over directions with its two parts (left), and in total along the conventional cell's axes (right).

### Which phonons carry it

| Frequency (THz) | Particle conductivity at 300 K (mW/(m K)) |
| --- | --- |
| 0.00 to 0.30 | 43.7 |
| 0.30 to 0.60 | 152.9 |
| 0.60 to 0.90 | 83.5 |
| 0.90 to 1.20 | 28.9 |
| 1.20 to 1.50 | 26.6 |
| 1.50 to 1.80 | 17.8 |
| 1.80 to 2.10 | 9.7 |
| 2.10 to 2.40 | 5.8 |
| 2.40 to 2.70 | 7.8 |
| 2.70 to 2.99 | 6.8 |
| 2.99 to 3.29 | 3.2 |
| 3.29 to 3.59 | 3.7 |
| 3.59 to 3.89 | 3.2 |
| 3.89 to 4.19 | 2.2 |
| 4.19 to 4.49 | 3.4 |
| 4.49 to 4.79 | 2.7 |
| 4.79 to 5.09 | 0.7 |
| 5.09 to 5.39 | 3.7 |
| 5.39 to 5.69 | 1.3 |
| 5.69 to 5.99 | 0.0 |

| Mean free path up to (nm) | Share of the particle conductivity |
| --- | --- |
| 0.24 | 0.7% |
| 0.48 | 3.8% |
| 0.96 | 10.5% |
| 1.9 | 17.5% |
| 3.9 | 28.0% |
| 7.7 | 36.9% |
| 15 | 50.9% |
| 31 | 67.4% |
| 62 | 86.4% |

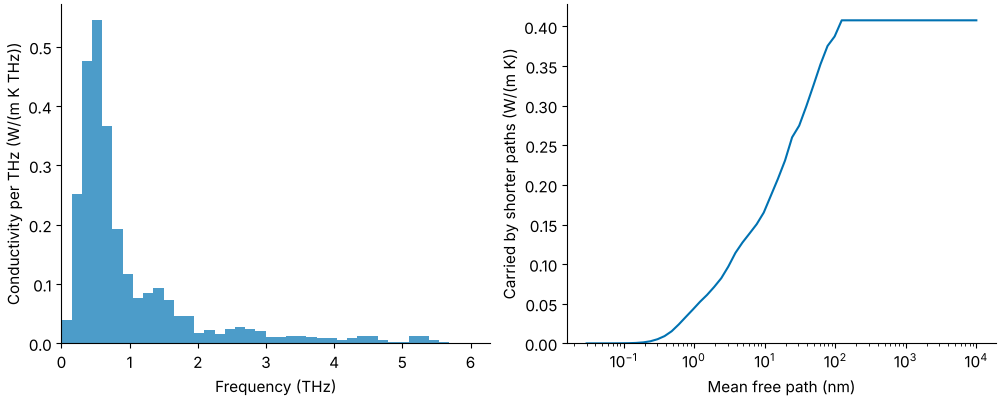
Which phonons of S6 carry the particle part of the conductivity at 300 K, by frequency (left) and accumulated over mean free path (right). Half of it comes from under 0.6 THz, and half from paths shorter than 15 nm.

Walls a distance L apart add a rate of about v/L to each mode. This is the mean conductivity with them, taking the terms between branches as unchanged, beside that of an isotopically pure crystal.

| T (K) | Large crystal | L = 10 nm | L = 30 nm | L = 100 nm | L = 1,000 nm | No isotopes |
| --- | --- | --- | --- | --- | --- | --- |
| 100 | 1.44 | 0.494 | 0.707 | 0.973 | 1.34 | 1.45 |
| 300 | 0.610 | 0.394 | 0.469 | 0.540 | 0.600 | 0.611 |
| 600 | 0.420 | 0.337 | 0.372 | 0.399 | 0.417 | 0.420 |

### Convergence

At 300 K, as means over directions in W/(m K):

| Run | Wave vectors | Range of the constants (Å) | As particles | Between branches | Total |
| --- | --- | --- | --- | --- | --- |
| Main | 147 | 6.93 | 0.408 | 0.203 | 0.610 |
| Coarser mesh | 60 | 6.93 | 0.339 | 0.206 | 0.546 |
| Coarser mesh and shorter range | 60 | 5.68 | 0.341 | 0.206 | 0.548 |

The runs' differences give an error bar on the mean at 300 K. Where the finer mesh gives more, what a mesh misses is taken to go as its spacing.

| Source | Arithmetic | Change (W/(m K)) |
| --- | --- | --- |
| Mesh, carried on to an endless one | (0.610 − 0.546)/(∛(147/60) − 1) | 0.184 |
| Range of the constants | 0.548 − 0.546 | 0.002 |

The root of the sum of their squares is 0.184 W/(m K).

A finite mesh misses the longest sound waves, and relaxation times treat collisions that keep the crystal momentum as if they resisted the flow. Both tend to make the value too low, and leaving out four-phonon scattering and defects makes it too high.

## The polymorph's values

At 300 K the mean is 0.61 ± 0.18 W/(m K). That bar is the mean's alone, and covers the mesh and the range of the third-order constants, but those constants weren't tested against DFT for S6. It doesn't cover the harmonic supercell's size, four-phonon scattering, the shift of frequencies with temperature or defects, which may matter more.

At 300 K S6 conducts 0.434, 0.858 and 0.600 W/(m K) along its conventional axes a, b and c. Half of its particle part comes from mean free paths under 15 nm, and grains of 30 nm would bring the mean down to 0.469 W/(m K).

In S6 a coarser mesh changes the value at 300 K by −11%, so it isn't converged to better than that. This is the lattice's part alone. If it is a metal, as in the DFT that relaxed it, the electrons carry heat too and scatter the phonons, and both are left out. The potential has no spins, so magnetic order, its heat capacity and its coupling to the lattice are left out. In S6 40% of the rms force at 600 K isn't harmonic, so its values at that temperature and above are rough. No separate long-range electric term is added to the phonons, so the splitting of longitudinal from transverse optical modes is missing at Γ and rough near it. The values are for a perfect crystal, and assume that the phase survives at each temperature.


